# Thermoelectric transport: Mg5Zn4O2F14, polymorph F3

The bands are VASP's, in r²SCAN, with a Hubbard U where the polymorph has one.

The nominal charges in Mg5Zn4O2F14 are Mg +2, Zn +2, O -2 and F -1.

## Thermoelectric transport in Mg5Zn4O2F14 (F3)

The values are those of one ordering, F3-1, which stands for 98% of the polymorph at 300 K. The other orderings are left out, and so is the scattering by disorder. The bands, and any rates of scattering, are those of the calculation of the carriers.

### From the bands alone

The Seebeck coefficient S is the mean entropy that a carrier takes with it, over its charge. It depends on how the time between collisions changes with energy, and not on its size, so with few carriers, all of one kind, the bands nearly settle it. Rigid bands are filled to each doping. Two simple models show how much it hangs on the scattering: one time for all carriers, and a rate in proportion to the density of states, as sound waves give. σ/τ is the conductivity for each second of that one time. A mean S is tr(σS)/tr σ, in which each direction counts by its conductivity, so off-diagonal terms can put it outside the three entries shown. The second model's rate can turn the sign of S, which is that model's doing and no prediction. Where heat excites about as many carriers as the doping gives, electrons and holes cancel in S, which then hangs on the gap and on the ratio of their times.

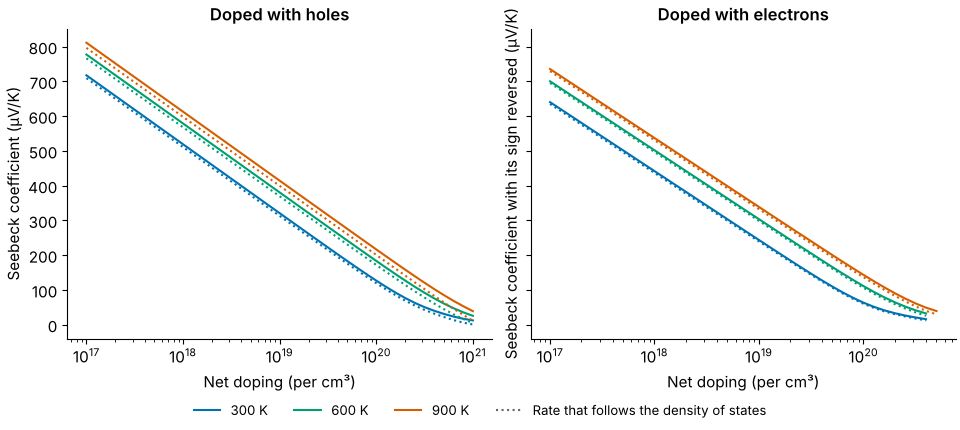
The Seebeck coefficient of Mg5Zn4O2F14 (F3) from its bands alone, for grains side by side. Solid lines give every carrier the same time between collisions, and dotted ones a rate of scattering in proportion to the density of states.

With holes, BoltzTraP2's sums give the following, with S in μV/K:

| T (K) | Net doping per cm³ | Fermi level into the band (eV) | S xx | S yy | S zz | Mean S | Mean S in the second model | σ/τ (S/(m s)) |
| --- | --- | --- | --- | --- | --- | --- | --- | --- |
| 300 | 10¹⁷ | −0.165 | +720 | +717 | +706 | +718 | +710 | 2.20×10¹⁵ |
| 300 | 3×10¹⁷ | −0.136 | +625 | +623 | +612 | +623 | +615 | 6.59×10¹⁵ |
| 300 | 10¹⁸ | −0.105 | +521 | +519 | +509 | +519 | +511 | 2.20×10¹⁶ |
| 300 | 3×10¹⁸ | −0.076 | +427 | +424 | +415 | +425 | +417 | 6.58×10¹⁶ |
| 300 | 10¹⁹ | −0.043 | +323 | +320 | +317 | +321 | +313 | 2.19×10¹⁷ |
| 300 | 3×10¹⁹ | −0.010 | +229 | +226 | +240 | +227 | +219 | 6.52×10¹⁷ |
| 300 | 10²⁰ | +0.038 | +130 | +126 | +205 | +127 | +120 | 2.11×10¹⁸ |
| 300 | 3×10²⁰ | +0.125 | +57 | +52 | +146 | +53 | +45 | 5.79×10¹⁸ |
| 300 | 10²¹ | +0.358 | +21 | +10 | +55 | +12 | +1 | 1.36×10¹⁹ |
| 600 | 10¹⁷ | −0.367 | +782 | +776 | +899 | +777 | +766 | 2.04×10¹⁵ |
| 600 | 3×10¹⁷ | −0.310 | +688 | +682 | +804 | +683 | +672 | 6.11×10¹⁵ |
| 600 | 10¹⁸ | −0.248 | +584 | +578 | +700 | +579 | +568 | 2.04×10¹⁶ |
| 600 | 3×10¹⁸ | −0.191 | +489 | +483 | +606 | +484 | +473 | 6.11×10¹⁶ |
| 600 | 10¹⁹ | −0.127 | +385 | +379 | +504 | +381 | +370 | 2.03×10¹⁷ |
| 600 | 3×10¹⁹ | −0.066 | +291 | +285 | +412 | +286 | +275 | 6.05×10¹⁷ |
| 600 | 10²⁰ | +0.012 | +189 | +182 | +313 | +184 | +172 | 1.97×10¹⁸ |
| 600 | 3×10²⁰ | +0.117 | +103 | +94 | +207 | +96 | +82 | 5.48×10¹⁸ |
| 600 | 10²¹ | +0.352 | +36 | +22 | +85 | +26 | +5 | 1.31×10¹⁹ |
| 900 | 10¹⁷ | −0.585 | +819 | +809 | +959 | +811 | +797 | 1.88×10¹⁵ |
| 900 | 3×10¹⁷ | −0.500 | +724 | +715 | +865 | +717 | +702 | 5.65×10¹⁵ |
| 900 | 10¹⁸ | −0.406 | +620 | +611 | +761 | +613 | +598 | 1.88×10¹⁶ |
| 900 | 3×10¹⁸ | −0.321 | +526 | +516 | +666 | +518 | +503 | 5.65×10¹⁶ |
| 900 | 10¹⁹ | −0.226 | +422 | +413 | +562 | +415 | +400 | 1.88×10¹⁷ |
| 900 | 3×10¹⁹ | −0.137 | +327 | +318 | +467 | +320 | +305 | 5.60×10¹⁷ |
| 900 | 10²⁰ | −0.029 | +225 | +215 | +361 | +217 | +201 | 1.82×10¹⁸ |
| 900 | 3×10²⁰ | +0.098 | +134 | +122 | +257 | +125 | +107 | 5.09×10¹⁸ |
| 900 | 10²¹ | +0.340 | +47 | +37 | +155 | +39 | +12 | 1.24×10¹⁹ |

With four different tenths of the k-points left out of the fit, the mean S at 300 K and 10¹⁹ holes per cm³ is +321.0, +321.1, +321.2 and +321.0.

With electrons, BoltzTraP2's sums give the following, with S in μV/K:

| T (K) | Net doping per cm³ | Fermi level into the band (eV) | S xx | S yy | S zz | Mean S | Mean S in the second model | σ/τ (S/(m s)) |
| --- | --- | --- | --- | --- | --- | --- | --- | --- |
| 300 | 10¹⁷ | −0.140 | −641 | −640 | −554 | −640 | −635 | 4.47×10¹⁵ |
| 300 | 3×10¹⁷ | −0.111 | −546 | −546 | −459 | −546 | −541 | 1.34×10¹⁶ |
| 300 | 10¹⁸ | −0.080 | −442 | −442 | −355 | −442 | −437 | 4.47×10¹⁶ |
| 300 | 3×10¹⁸ | −0.050 | −348 | −347 | −260 | −347 | −343 | 1.34×10¹⁷ |
| 300 | 10¹⁹ | −0.015 | −244 | −244 | −157 | −244 | −240 | 4.46×10¹⁷ |
| 300 | 3×10¹⁹ | +0.026 | −152 | −151 | −67 | −151 | −148 | 1.33×10¹⁸ |
| 300 | 10²⁰ | +0.110 | −64 | −63 | −2 | −64 | −60 | 4.29×10¹⁸ |
| 300 | 3×10²⁰ | +0.314 | −22 | −22 | −48 | −22 | −19 | 1.19×10¹⁹ |
| 600 | 10¹⁷ | −0.317 | −701 | −700 | −616 | −700 | −695 | 4.36×10¹⁵ |
| 600 | 3×10¹⁷ | −0.260 | −606 | −605 | −521 | −606 | −601 | 1.31×10¹⁶ |
| 600 | 10¹⁸ | −0.198 | −503 | −501 | −418 | −502 | −497 | 4.36×10¹⁶ |
| 600 | 3×10¹⁸ | −0.140 | −408 | −407 | −323 | −407 | −402 | 1.31×10¹⁷ |
| 600 | 10¹⁹ | −0.074 | −304 | −303 | −220 | −304 | −299 | 4.34×10¹⁷ |
| 600 | 3×10¹⁹ | −0.005 | −210 | −209 | −128 | −210 | −205 | 1.30×10¹⁸ |
| 600 | 10²⁰ | +0.102 | −112 | −111 | −53 | −111 | −106 | 4.22×10¹⁸ |
| 600 | 3×10²⁰ | +0.312 | −45 | −43 | −94 | −44 | −38 | 1.18×10¹⁹ |
| 900 | 10¹⁷ | −0.509 | −737 | −735 | −667 | −736 | −730 | 4.25×10¹⁵ |
| 900 | 3×10¹⁷ | −0.423 | −642 | −640 | −573 | −641 | −635 | 1.28×10¹⁶ |
| 900 | 10¹⁸ | −0.330 | −538 | −537 | −469 | −537 | −531 | 4.25×10¹⁶ |
| 900 | 3×10¹⁸ | −0.243 | −443 | −442 | −375 | −443 | −436 | 1.27×10¹⁷ |
| 900 | 10¹⁹ | −0.146 | −340 | −338 | −273 | −339 | −333 | 4.24×10¹⁷ |
| 900 | 3×10¹⁹ | −0.050 | −245 | −244 | −184 | −245 | −238 | 1.27×10¹⁸ |
| 900 | 10²⁰ | +0.085 | −145 | −143 | −114 | −144 | −137 | 4.13×10¹⁸ |
| 900 | 3×10²⁰ | +0.309 | −66 | −63 | −114 | −64 | −56 | 1.16×10¹⁹ |

With four different tenths of the k-points left out of the fit, the mean S at 300 K and 10¹⁹ electrons per cm³ is −243.9, −243.8, −244.2 and −244.0.

### Limits

The error bar on a Seebeck coefficient from the bands alone is its largest change when a tenth of the k-points is left out of the fit. That covers the sampling alone, and not the functional or the model. Along [0 0 1] the holes' mass is over 3, so their motion that way would be by hopping, and band transport's values along it aren't to be believed. Along [0 0 1] the electrons' mass is over 3, so their motion that way would be by hopping, and band transport's values along it aren't to be believed. No power factor is given. It would need the static permittivity and the elastic constants of this cell from DFT. The bands are taken as rigid, and as they are at 0 K. Whether the crystal can be doped so far, or survives these temperatures, isn't decided here.
